# Inelastic neutron scattering: Na2Li3In2Cu3Ag2Sn4S2O12, polymorph S3

The nominal charges in Na2Li3In2Cu3Ag2Sn4S2O12 are Na +1, Li +1, In +1, Cu +1, Ag +1, Sn +4, S -2 and O -2.

The phonons here are calculated in the learned interatomic potential that was used for the structure search.

A neutron that creates a phonon loses that phonon's energy, so the scattering at each momentum transfer Q maps the spectrum. For one mode of angular frequency ω and eigenvector e, the strength is |Σ b·exp(−Q·U·Q/2)·(Q·e)/√m|²·(n + 1)·ħ/(2ω). Σ runs over the primitive cell's N atoms, b is the natural element's coherent scattering length in pymatgen's table, U the atom's mean square displacement, m its mass and n the mode's occupation. The dynamical matrix is taken at Q with the atoms' positions in its phases, so e already holds the phase factor through which the atoms interfere. S(Q, E) is the sum of the strengths in an energy bin, averaged over the directions of Q, and divided by N and by the bin's width. Modes under 0.1 THz are left out.

## Polymorph S3

The phonons are the learned potential's, from a supercell of 2880 atoms. In each of 40 shells of Q, 0.25 1/Å thick, 100 vectors were drawn at random. The table gives S(Q, E) in thousandths of fm² per meV and atom, averaged over ranges of Q in 1/Å. Empty rows are skipped. Below the optical modes the scattering comes from few of the vectors, and is the least sure. Warming fills the low modes, but its thermal factor also weakens every one-phonon line, so the warm spectrum can lie under the cold one at high energies.

| Energy (meV) | 20 K, Q 0 to 2 | 20 K, Q 2 to 4 | 20 K, Q 4 to 6 | 20 K, Q 6 to 8 | 20 K, Q 8 to 10 | 300 K, Q 2 to 10 |
| --- | --- | --- | --- | --- | --- | --- |
| 0.0 to 2.2 | 0.1 | 2.3 | 5.0 | 20.9 | 22.5 | 95.3 |
| 2.2 to 4.4 | 0.5 | 13.6 | 19.5 | 45.6 | 56.4 | 153.7 |
| 4.4 to 6.6 | 1.6 | 24.7 | 59.4 | 106.4 | 165.5 | 247.9 |
| 6.6 to 8.8 | 1.3 | 19.8 | 47.4 | 94.5 | 132.1 | 167.3 |
| 8.8 to 11.0 | 2.1 | 25.6 | 61.3 | 117.2 | 173.3 | 177.3 |
| 11.0 to 13.2 | 2.3 | 26.6 | 59.6 | 117.6 | 176.3 | 155.2 |
| 13.2 to 15.5 | 1.9 | 18.0 | 43.3 | 84.9 | 125.2 | 98.5 |
| 15.5 to 17.7 | 1.7 | 16.0 | 36.3 | 72.8 | 109.9 | 81.7 |
| 17.7 to 19.9 | 1.6 | 12.5 | 29.7 | 60.6 | 85.1 | 59.7 |
| 19.9 to 22.1 | 1.1 | 6.8 | 16.9 | 34.5 | 51.9 | 33.8 |
| 22.1 to 24.3 | 1.2 | 7.3 | 18.3 | 34.4 | 50.8 | 30.9 |
| 24.3 to 26.5 | 1.1 | 8.2 | 20.5 | 40.3 | 57.3 | 34.4 |
| 26.5 to 28.7 | 1.0 | 8.3 | 22.1 | 41.5 | 60.9 | 36.4 |
| 28.7 to 30.9 | 1.1 | 8.6 | 21.3 | 40.7 | 59.1 | 34.7 |
| 30.9 to 33.1 | 0.8 | 7.0 | 18.1 | 33.0 | 49.9 | 28.3 |
| 33.1 to 35.3 | 0.8 | 8.8 | 23.8 | 40.2 | 59.7 | 34.3 |
| 35.3 to 37.5 | 0.5 | 4.2 | 10.6 | 19.8 | 29.5 | 15.9 |
| 37.5 to 39.7 | 0.6 | 4.0 | 10.7 | 19.2 | 28.7 | 14.9 |
| 39.7 to 42.0 | 1.3 | 8.9 | 24.6 | 42.2 | 61.9 | 32.7 |
| 42.0 to 44.2 | 0.6 | 4.9 | 12.3 | 22.9 | 33.7 | 17.5 |
| 44.2 to 46.4 | 0.4 | 2.9 | 8.0 | 13.1 | 20.6 | 10.5 |
| 46.4 to 48.6 | 0.4 | 3.4 | 8.7 | 15.2 | 21.6 | 11.3 |
| 48.6 to 50.8 | 0.6 | 3.9 | 10.4 | 17.8 | 26.3 | 13.4 |
| 50.8 to 53.0 | 0.4 | 2.7 | 7.4 | 12.8 | 19.3 | 9.6 |
| 53.0 to 55.2 | 0.6 | 6.2 | 16.9 | 29.0 | 44.5 | 22.0 |
| 55.2 to 57.4 | 1.0 | 8.3 | 22.1 | 37.6 | 56.1 | 27.8 |
| 57.4 to 59.6 | 1.0 | 7.3 | 19.2 | 33.4 | 51.4 | 24.7 |
| 59.6 to 61.8 | 0.9 | 6.5 | 17.9 | 31.2 | 47.1 | 22.7 |
| 61.8 to 64.0 | 0.7 | 4.2 | 11.1 | 19.2 | 28.8 | 14.0 |
| 64.0 to 66.2 | 1.0 | 7.2 | 18.9 | 34.8 | 51.5 | 24.6 |
| 66.2 to 68.5 | 0.8 | 6.0 | 16.1 | 27.7 | 41.6 | 19.9 |
| 68.5 to 70.7 | 0.8 | 4.8 | 13.2 | 23.5 | 35.7 | 16.6 |
| 70.7 to 72.9 | 0.7 | 3.7 | 10.1 | 17.6 | 25.5 | 12.2 |
| 72.9 to 75.1 | 0.5 | 2.5 | 6.5 | 11.6 | 19.3 | 8.5 |
| 75.1 to 77.3 | 1.1 | 4.2 | 11.6 | 21.3 | 33.7 | 15.0 |
| 77.3 to 79.5 | 0.8 | 3.4 | 8.1 | 13.5 | 21.6 | 9.9 |
| 79.5 to 81.7 | 1.2 | 4.5 | 11.4 | 20.7 | 30.8 | 14.2 |
| 81.7 to 83.9 | 0.6 | 2.3 | 5.8 | 10.0 | 15.0 | 6.9 |
| 83.9 to 86.1 | 0.5 | 2.0 | 5.7 | 10.3 | 14.8 | 6.8 |

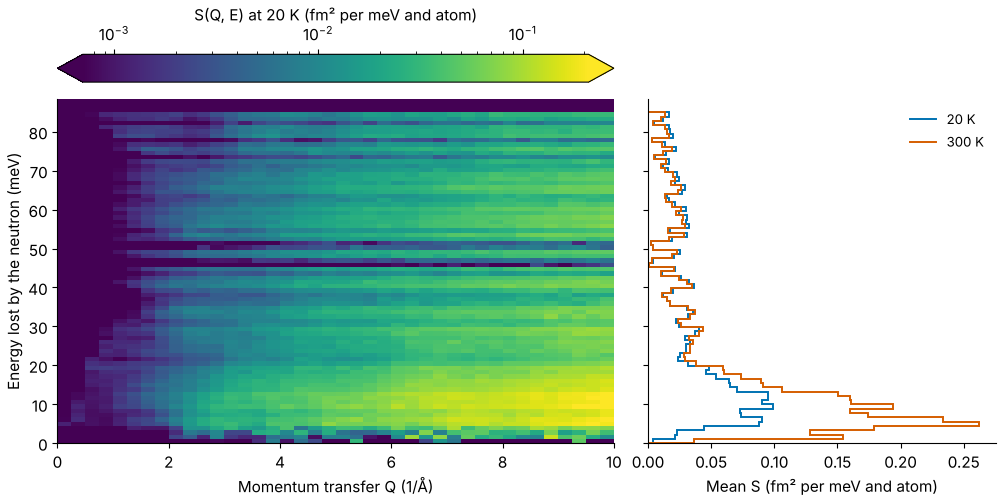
The coherent one-phonon scattering by a powder of S3 at 20 K (left, on a logarithmic scale), and its mean over Q from 2 to 10 1/Å at two temperatures (right). The speckle comes from sampling 100 vectors in each shell of Q.

These are the peaks of the mean spectrum at 20 K. A peak is a bin, 1.10 meV wide, that stands over three combined standard errors above the dip between it and any higher one. The search starts after the first bin that lies wholly above 0.1 THz, and at most the ten highest are listed.

| Energy (meV) | THz | S (fm² per meV and atom) | Standard error of S over ten batches of directions |
| --- | --- | --- | --- |
| 6.1 | 1.47 | 0.0905 | ±0.0012 |
| 9.4 | 2.27 | 0.0987 | ±0.0014 |
| 25.9 | 6.27 | 0.0329 | ±0.0004 |
| 29.3 | 7.07 | 0.0404 | ±0.0005 |
| 33.7 | 8.14 | 0.0354 | ±0.0008 |
| 40.3 | 9.74 | 0.0364 | ±0.0006 |
| 53.5 | 12.95 | 0.0309 | ±0.0005 |
| 55.8 | 13.48 | 0.0321 | ±0.0004 |
| 60.2 | 14.55 | 0.0299 | ±0.0004 |
| 65.7 | 15.88 | 0.0295 | ±0.0006 |

## Limits

As a test, six supercells were drawn from the harmonic phonons' own distribution of displacements, with zero-point motion. This is the rms force that the harmonic constants miss in them, as a share of the whole, at the first of 100, 300 and 600 K where it passes 40%. The test's supercell is smaller than the phonons', and has harmonic constants of its own. A large share need not shift an element's mean frequency much.

| T (K) | All atoms of S3 | Li | O | Na | S | Cu | Ag | In | Sn |
| --- | --- | --- | --- | --- | --- | --- | --- | --- | --- |
| 300 | 24% | 33% | 21% | 34% | 28% | 40% | 36% | 24% | 19% |

The bars cover the sampling alone. Incoherent scattering, absorption, scattering by several phonons and the modes' widths are left out, as is which Q and E an instrument can reach. For Cu in S3 40% of the rms force isn't harmonic at 300 K, so that element's motion is rough from there. No separate long-range electric term is added to the phonons, so the splitting of longitudinal from transverse optical modes is missing at Γ and rough near it. Neutrons are strongly absorbed by natural In, and that absorption is left out.
